# Fermi surface and conduction: Co12PbO19, polymorph S1

The bands are VASP's, in r²SCAN, with a Hubbard U where the polymorph has one.

The nominal charges in Co12PbO19 are Co +3, Pb +2 and O -2.

## Fermi surface and conduction of Co12PbO19 (S1)

The values are those of state S1, which stands for the polymorph.

The cell, in Å, is the one relaxed in r²SCAN+rVV10, with 64 atoms. Tensors are in its Cartesian frame.

```
   -2.8004     4.8504     0.0000
    2.8004     4.8504     0.0000
   -2.8004    -1.6168   -21.8548
```

The density was found in r²SCAN+U, in VASP, with plane waves to 500 eV on a 7×7×7 mesh. 5 atoms start with a moment (parallel, which needn't be the lowest order), and on the density's mesh the cell ends with 16.50 μB. The moments are kept fully ordered at every temperature. U − J is 2.3 eV on Co, as fixed by matching HSE06's moment in this compound. The levels were then calculated on a 10×10×10 mesh, at 116 distinct points, and BoltzTraP2's Fourier series carried them to a 99×105×25 one. All that took 17837 s on 60 CPUs (AMD EPYC). These are the levels of the 8 bands that come nearest to the Fermi level, in eV from VASP's value of it, at the 116 points where one is nearest.

| k | Band 343↑ | Band 322↓ | Band 323↓ | Band 324↓ | Band 325↓ | Band 326↓ | Band 327↓ | Band 328↓ |
| --- | --- | --- | --- | --- | --- | --- | --- | --- |
| (0, 0.2, 0) | −0.033 | −0.209 | −0.190 | −0.150 | −0.137 | −0.117 | −0.001 | 0.000 |
| (0, 0.3, 0) | 0.047 | −0.172 | −0.131 | −0.127 | −0.061 | −0.006 | 0.000 | 0.045 |
| (0.2, 0, 0.1) | −0.033 | −0.204 | −0.187 | −0.152 | −0.138 | −0.118 | 0.000 | 0.000 |
| (−0.2, 0.2, 0.1) | 0.076 | −0.180 | −0.126 | −0.102 | −0.055 | 0.000 | 0.039 | 0.080 |
| (0, −0.3, 0.1) | 0.046 | −0.170 | −0.129 | −0.128 | −0.060 | −0.006 | 0.000 | 0.044 |
| (−0.2, 0, 0.2) | −0.033 | −0.218 | −0.188 | −0.135 | −0.134 | −0.121 | −0.004 | 0.000 |
| (−0.1, 0, 0.2) | −0.116 | −0.299 | −0.256 | −0.238 | −0.164 | −0.163 | −0.002 | 0.000 |
| (0, 0.1, 0.2) | −0.116 | −0.304 | −0.270 | −0.238 | −0.161 | −0.160 | −0.004 | 0.000 |
| (−0.1, 0.1, 0.2) | −0.056 | −0.239 | −0.223 | −0.164 | −0.140 | −0.134 | −0.007 | 0.000 |
| (0, 0, 0.3) | −0.159 | −0.364 | −0.294 | −0.294 | −0.168 | −0.168 | 0.000 | 0.000 |
| (0.1, 0, 0) | −0.116 | −0.305 | −0.241 | −0.221 | −0.178 | −0.177 | −0.001 | 0.002 |
| (0.2, 0, 0) | −0.033 | −0.205 | −0.186 | −0.148 | −0.137 | −0.120 | −0.001 | 0.001 |
| (0.3, 0, 0) | 0.046 | −0.178 | −0.123 | −0.116 | −0.063 | −0.009 | −0.001 | 0.046 |
| (0, 0.1, 0) | −0.116 | −0.306 | −0.245 | −0.222 | −0.177 | −0.175 | −0.001 | 0.003 |
| (−0.2, 0.2, 0) | 0.076 | −0.180 | −0.129 | −0.105 | −0.050 | −0.001 | 0.039 | 0.080 |
| (0.3, 0, 0.1) | 0.046 | −0.173 | −0.126 | −0.123 | −0.061 | −0.008 | −0.001 | 0.045 |
| (−0.2, 0, 0.1) | −0.033 | −0.211 | −0.186 | −0.141 | −0.136 | −0.121 | −0.002 | 0.001 |
| (−0.1, 0, 0.1) | −0.116 | −0.302 | −0.246 | −0.228 | −0.172 | −0.172 | −0.001 | 0.001 |
| (−0.1, 0.1, 0.1) | −0.056 | −0.233 | −0.219 | −0.163 | −0.146 | −0.138 | −0.006 | 0.001 |
| (0, 0.2, 0.1) | −0.033 | −0.218 | −0.192 | −0.143 | −0.137 | −0.115 | −0.002 | −0.001 |
| (0, 0.3, 0.1) | 0.047 | −0.176 | −0.132 | −0.123 | −0.062 | −0.007 | −0.001 | 0.045 |
| (0, 0, 0.2) | −0.159 | −0.373 | −0.278 | −0.277 | −0.177 | −0.177 | 0.001 | 0.002 |
| (−0.2, 0.2, 0.2) | 0.076 | −0.181 | −0.124 | −0.100 | −0.059 | 0.001 | 0.039 | 0.080 |
| (−0.2, 0, 0.3) | −0.033 | −0.224 | −0.190 | −0.134 | −0.129 | −0.120 | −0.005 | −0.001 |
| (0, 0.1, 0.3) | −0.116 | −0.301 | −0.281 | −0.246 | −0.154 | −0.154 | −0.005 | −0.001 |
| (−0.1, 0.1, 0.3) | −0.056 | −0.245 | −0.226 | −0.164 | −0.135 | −0.132 | −0.007 | −0.001 |
| (−0.2, 0.2, 0.3) | 0.076 | −0.181 | −0.123 | −0.099 | −0.061 | 0.001 | 0.039 | 0.080 |
| (0, 0, 0.4) | −0.159 | −0.352 | −0.309 | −0.309 | −0.161 | −0.161 | −0.002 | −0.001 |
| (−0.2, 0, 0.4) | −0.033 | −0.229 | −0.192 | −0.135 | −0.128 | −0.117 | −0.005 | −0.001 |
| (0.2, 0.1, 0) | −0.056 | −0.228 | −0.210 | −0.165 | −0.148 | −0.146 | −0.004 | 0.002 |
| (−0.1, 0.1, 0) | −0.056 | −0.229 | −0.213 | −0.164 | −0.149 | −0.143 | −0.005 | 0.002 |
| (−0.3, 0, 0.1) | 0.046 | −0.183 | −0.121 | −0.111 | −0.065 | −0.011 | −0.002 | 0.047 |
| (0, 0.1, 0.1) | −0.116 | −0.306 | −0.256 | −0.229 | −0.170 | −0.168 | −0.003 | 0.002 |
| (0, 0.2, 0.2) | −0.033 | −0.225 | −0.193 | −0.136 | −0.136 | −0.115 | −0.002 | −0.002 |
| (0, 0.3, 0.2) | 0.047 | −0.181 | −0.130 | −0.117 | −0.064 | −0.008 | −0.002 | 0.046 |
| (−0.1, 0, 0.3) | −0.116 | −0.296 | −0.267 | −0.247 | −0.157 | −0.155 | −0.004 | −0.002 |
| (0, 0.2, 0.3) | −0.033 | −0.229 | −0.194 | −0.135 | −0.131 | −0.115 | −0.004 | −0.002 |
| (0, 0.3, 0.3) | 0.047 | −0.185 | −0.126 | −0.111 | −0.066 | −0.010 | −0.002 | 0.047 |
| (−0.1, 0, 0.4) | −0.116 | −0.295 | −0.277 | −0.252 | −0.152 | −0.150 | −0.005 | −0.002 |
| (0, 0.1, 0.4) | −0.116 | −0.297 | −0.283 | −0.252 | −0.151 | −0.150 | −0.006 | −0.002 |
| (−0.1, 0.1, 0.4) | −0.056 | −0.248 | −0.227 | −0.165 | −0.133 | −0.132 | −0.008 | −0.002 |
| (0, 0, 0.5) | −0.159 | −0.346 | −0.318 | −0.318 | −0.159 | −0.159 | −0.002 | −0.002 |
| (0, 0, 0) | −0.159 | −0.378 | −0.259 | −0.259 | −0.190 | −0.190 | 0.003 | 0.003 |
| (0.4, 0.2, 0) | 0.076 | −0.180 | −0.132 | −0.106 | −0.045 | −0.003 | 0.039 | 0.080 |
| (0, 0, 0.1) | −0.159 | −0.379 | −0.264 | −0.264 | −0.186 | −0.186 | 0.003 | 0.003 |
| (0.4, 0.2, 0.1) | 0.076 | −0.180 | −0.131 | −0.106 | −0.046 | −0.003 | 0.039 | 0.080 |
| (−0.3, 0, 0.2) | 0.046 | −0.186 | −0.121 | −0.107 | −0.066 | −0.012 | −0.003 | 0.047 |
| (−0.3, 0.2, 0.2) | 0.126 | −0.158 | −0.109 | −0.083 | −0.044 | −0.003 | 0.119 | 0.133 |
| (−0.2, 0.3, 0.2) | 0.126 | −0.153 | −0.112 | −0.082 | −0.045 | −0.003 | 0.119 | 0.133 |
| (−0.3, 0, 0.3) | 0.047 | −0.187 | −0.123 | −0.108 | −0.067 | −0.011 | −0.003 | 0.047 |
| (−0.1, 0.2, 0) | 0.019 | −0.191 | −0.160 | −0.124 | −0.077 | −0.053 | −0.004 | 0.024 |
| (−0.3, 0.2, 0.1) | 0.126 | −0.163 | −0.110 | −0.083 | −0.042 | −0.004 | 0.119 | 0.133 |
| (−0.2, 0.3, 0.1) | 0.126 | −0.149 | −0.118 | −0.082 | −0.043 | −0.004 | 0.120 | 0.133 |
| (0.3, 0.1, 0) | 0.019 | −0.188 | −0.155 | −0.126 | −0.079 | −0.052 | −0.005 | 0.024 |
| (−0.3, 0.2, 0) | 0.126 | −0.169 | −0.113 | −0.083 | −0.039 | −0.005 | 0.120 | 0.133 |
| (−0.1, 0.3, 0) | 0.086 | −0.165 | −0.137 | −0.091 | −0.052 | −0.005 | 0.070 | 0.087 |
| (0.3, 0.1, 0.1) | 0.019 | −0.188 | −0.158 | −0.126 | −0.077 | −0.052 | −0.005 | 0.024 |
| (−0.1, 0.2, 0.1) | 0.019 | −0.195 | −0.160 | −0.120 | −0.078 | −0.053 | −0.005 | 0.023 |
| (−0.1, 0.3, 0.1) | 0.086 | −0.165 | −0.131 | −0.091 | −0.056 | −0.005 | 0.069 | 0.088 |
| (−0.1, 0.2, 0.2) | 0.019 | −0.199 | −0.159 | −0.116 | −0.080 | −0.053 | −0.005 | 0.023 |
| (−0.1, 0.3, 0.2) | 0.086 | −0.167 | −0.123 | −0.090 | −0.058 | −0.005 | 0.068 | 0.088 |
| (−0.2, 0.1, 0) | 0.019 | −0.191 | −0.153 | −0.123 | −0.080 | −0.052 | −0.006 | 0.024 |
| (−0.2, 0.3, 0) | 0.126 | −0.146 | −0.124 | −0.082 | −0.039 | −0.006 | 0.121 | 0.132 |
| (−0.2, 0.1, 0.1) | 0.019 | −0.195 | −0.152 | −0.118 | −0.082 | −0.052 | −0.006 | 0.024 |
| (−0.1, −0.4, 0.1) | 0.086 | −0.165 | −0.138 | −0.091 | −0.050 | −0.006 | 0.070 | 0.086 |
| (−0.2, 0.1, 0.2) | 0.019 | −0.198 | −0.152 | −0.114 | −0.083 | −0.052 | −0.006 | 0.024 |
| (−0.3, 0.1, 0.3) | 0.086 | −0.168 | −0.116 | −0.090 | −0.059 | −0.006 | 0.067 | 0.089 |
| (−0.2, 0.1, 0.3) | 0.019 | −0.201 | −0.154 | −0.112 | −0.083 | −0.052 | −0.006 | 0.024 |
| (−0.1, 0.2, 0.3) | 0.019 | −0.201 | −0.156 | −0.112 | −0.082 | −0.053 | −0.006 | 0.023 |
| (0.4, 0.1, 0.1) | 0.086 | −0.167 | −0.135 | −0.089 | −0.049 | −0.007 | 0.070 | 0.087 |
| (0.5, 0.3, 0.1) | 0.126 | −0.170 | −0.117 | −0.083 | −0.036 | −0.007 | 0.121 | 0.132 |
| (−0.2, 0.5, 0.1) | 0.126 | −0.148 | −0.128 | −0.082 | −0.036 | −0.007 | 0.121 | 0.132 |
| (−0.3, 0.1, 0.2) | 0.086 | −0.169 | −0.112 | −0.090 | −0.057 | −0.007 | 0.067 | 0.089 |
| (0.4, 0.1, 0) | 0.086 | −0.169 | −0.128 | −0.088 | −0.049 | −0.008 | 0.069 | 0.087 |
| (−0.3, 0.1, 0) | 0.086 | −0.170 | −0.121 | −0.088 | −0.051 | −0.008 | 0.068 | 0.088 |
| (0.5, 0.2, 0) | 0.126 | −0.163 | −0.122 | −0.082 | −0.034 | −0.008 | 0.122 | 0.131 |
| (−0.3, 0.1, 0.1) | 0.086 | −0.170 | −0.115 | −0.089 | −0.054 | −0.008 | 0.067 | 0.089 |
| (0.5, 0.2, 0.1) | 0.126 | −0.155 | −0.126 | −0.082 | −0.034 | −0.008 | 0.122 | 0.131 |
| (−0.4, 0.1, 0) | 0.133 | −0.152 | −0.110 | −0.069 | −0.046 | −0.012 | 0.122 | 0.165 |
| (−0.1, 0.4, 0) | 0.134 | −0.155 | −0.100 | −0.075 | −0.048 | −0.012 | 0.124 | 0.164 |
| (−0.4, 0.1, 0.1) | 0.133 | −0.158 | −0.102 | −0.071 | −0.047 | −0.012 | 0.122 | 0.165 |
| (−0.1, 0.4, 0.1) | 0.133 | −0.158 | −0.094 | −0.077 | −0.049 | −0.012 | 0.123 | 0.165 |
| (−0.1, 0.5, 0.1) | 0.133 | −0.150 | −0.109 | −0.073 | −0.046 | −0.012 | 0.124 | 0.165 |
| (−0.4, 0.1, 0.2) | 0.133 | −0.160 | −0.095 | −0.074 | −0.048 | −0.012 | 0.123 | 0.165 |
| (−0.1, 0.4, 0.2) | 0.133 | −0.160 | −0.091 | −0.077 | −0.049 | −0.012 | 0.123 | 0.165 |
| (0.5, 0.1, 0) | 0.133 | −0.144 | −0.119 | −0.069 | −0.045 | −0.013 | 0.123 | 0.165 |
| (0.5, 0.1, 0.1) | 0.133 | −0.139 | −0.124 | −0.070 | −0.045 | −0.013 | 0.123 | 0.165 |
| (0.5, 0.1, 0.2) | 0.133 | −0.143 | −0.118 | −0.071 | −0.045 | −0.013 | 0.123 | 0.165 |
| (−0.4, 0.2, 0) | 0.149 | −0.151 | −0.110 | −0.063 | −0.038 | −0.015 | 0.138 | 0.168 |
| (−0.4, 0.2, 0.1) | 0.149 | −0.153 | −0.106 | −0.064 | −0.037 | −0.015 | 0.137 | 0.169 |
| (−0.4, 0.4, 0.1) | 0.148 | −0.149 | −0.111 | −0.062 | −0.038 | −0.015 | 0.138 | 0.168 |
| (−0.2, 0.4, 0) | 0.149 | −0.161 | −0.098 | −0.068 | −0.036 | −0.016 | 0.137 | 0.169 |
| (−0.2, 0.4, 0.1) | 0.149 | −0.160 | −0.100 | −0.067 | −0.036 | −0.016 | 0.137 | 0.169 |
| (−0.4, 0.2, 0.2) | 0.149 | −0.157 | −0.103 | −0.066 | −0.037 | −0.016 | 0.137 | 0.169 |
| (0, 0.4, 0) | 0.110 | −0.161 | −0.103 | −0.102 | −0.036 | −0.019 | 0.103 | 0.126 |
| (0, 0.4, 0.1) | 0.110 | −0.162 | −0.100 | −0.097 | −0.038 | −0.019 | 0.102 | 0.127 |
| (0, −0.4, 0.1) | 0.109 | −0.162 | −0.106 | −0.101 | −0.035 | −0.019 | 0.103 | 0.126 |
| (0.4, 0, 0.2) | 0.109 | −0.165 | −0.104 | −0.098 | −0.034 | −0.020 | 0.102 | 0.127 |
| (0, 0.4, 0.2) | 0.110 | −0.164 | −0.097 | −0.091 | −0.039 | −0.020 | 0.101 | 0.127 |
| (−0.3, 0.3, 0) | 0.153 | −0.145 | −0.120 | −0.050 | −0.027 | −0.021 | 0.138 | 0.162 |
| (0.4, 0, 0.1) | 0.109 | −0.168 | −0.099 | −0.095 | −0.034 | −0.021 | 0.101 | 0.127 |
| (−0.3, 0.3, 0.1) | 0.153 | −0.144 | −0.121 | −0.049 | −0.027 | −0.021 | 0.138 | 0.162 |
| (−0.3, 0.3, 0.2) | 0.153 | −0.144 | −0.121 | −0.049 | −0.028 | −0.021 | 0.138 | 0.163 |
| (0.4, 0, 0) | 0.109 | −0.169 | −0.092 | −0.092 | −0.036 | −0.022 | 0.100 | 0.128 |
| (−0.4, 0.3, 0.1) | 0.153 | −0.146 | −0.120 | −0.052 | −0.024 | −0.022 | 0.140 | 0.161 |
| (−0.3, 0.4, 0.1) | 0.153 | −0.146 | −0.120 | −0.051 | −0.026 | −0.022 | 0.139 | 0.162 |
| (−0.4, 0, 0.3) | 0.109 | −0.167 | −0.094 | −0.086 | −0.040 | −0.022 | 0.100 | 0.128 |
| (−0.4, 0.3, 0) | 0.153 | −0.147 | −0.120 | −0.053 | −0.024 | −0.023 | 0.140 | 0.161 |
| (−0.4, 0, 0.1) | 0.109 | −0.170 | −0.090 | −0.087 | −0.038 | −0.023 | 0.100 | 0.128 |
| (−0.4, 0, 0.2) | 0.109 | −0.169 | −0.091 | −0.085 | −0.040 | −0.023 | 0.100 | 0.128 |
| (0.5, 0, 0) | 0.138 | −0.134 | −0.100 | −0.081 | −0.030 | −0.027 | 0.121 | 0.184 |
| (0.5, 0, 0.1) | 0.138 | −0.138 | −0.097 | −0.081 | −0.030 | −0.027 | 0.121 | 0.184 |
| (0.5, 0, 0.2) | 0.138 | −0.146 | −0.091 | −0.082 | −0.030 | −0.028 | 0.122 | 0.184 |
| (0, 0.5, 0) | 0.138 | −0.166 | −0.084 | −0.080 | −0.031 | −0.029 | 0.122 | 0.183 |
| (0, 0.5, 0.1) | 0.138 | −0.165 | −0.083 | −0.081 | −0.031 | −0.029 | 0.122 | 0.184 |
| (0, 0.5, 0.2) | 0.138 | −0.156 | −0.085 | −0.083 | −0.030 | −0.030 | 0.122 | 0.184 |

For the density VASP printed:

```
       N       E                     dE             d eps       ncg     rms          rms(c)
DAV:   1     0.242893769197E+05    0.24289E+05   -0.22908E+05 92670   0.415E+03
DAV:   2     0.851990906795E+04   -0.15769E+05   -0.14671E+05 86715   0.184E+03
DAV:   3     0.163889096600E+04   -0.68810E+04   -0.65025E+04110565   0.110E+03
DAV:   4    -0.245070685353E+03   -0.18840E+04   -0.17105E+04137235   0.822E+02
DAV:   5    -0.813862277680E+03   -0.56879E+03   -0.47716E+03141135   0.530E+02
DAV:   6    -0.102282697328E+04   -0.20896E+03   -0.18891E+03137835   0.323E+02    0.971E+01
DAV:   7    -0.703039108215E+03    0.31979E+03   -0.83647E+02130365   0.363E+02    0.598E+01
DAV:   8    -0.736465465470E+03   -0.33426E+02   -0.34121E+02137580   0.259E+02    0.765E+01
DAV:   9    -0.721810768621E+03    0.14655E+02   -0.22762E+02134955   0.175E+02    0.422E+01
DAV:  10    -0.719022325468E+03    0.27884E+01   -0.25750E+01125685   0.108E+02    0.287E+01
DAV:  11    -0.722171656709E+03   -0.31493E+01   -0.14148E+01127110   0.518E+01    0.233E+01
DAV:  12    -0.723856998047E+03   -0.16853E+01   -0.92212E+00117720   0.422E+01    0.227E+01
DAV:  13    -0.729473781350E+03   -0.56168E+01   -0.91660E+00131340   0.511E+01    0.125E+01
DAV:  14    -0.731392385188E+03   -0.19186E+01   -0.10643E+01136800   0.440E+01    0.969E+00
DAV:  15    -0.731989969926E+03   -0.59758E+00   -0.28749E+00133320   0.214E+01    0.104E+01
DAV:  16    -0.732028908989E+03   -0.38939E-01   -0.81167E-01121530   0.148E+01    0.667E+00
DAV:  17    -0.732303724114E+03   -0.27482E+00   -0.12903E+00135510   0.179E+01    0.369E+00
DAV:  18    -0.732348092515E+03   -0.44368E-01   -0.36863E-01140610   0.980E+00    0.228E+00
DAV:  19    -0.732361569867E+03   -0.13477E-01   -0.98942E-02136035   0.468E+00    0.142E+00
DAV:  20    -0.732367903416E+03   -0.63335E-02   -0.37281E-02130500   0.385E+00    0.768E-01
DAV:  21    -0.732373249442E+03   -0.53460E-02   -0.22486E-02138630   0.244E+00    0.569E-01
DAV:  22    -0.732376668770E+03   -0.34193E-02   -0.87874E-03134595   0.173E+00    0.370E-01
DAV:  23    -0.732378853747E+03   -0.21850E-02   -0.49683E-03128085   0.109E+00    0.338E-01
DAV:  24    -0.732381292476E+03   -0.24387E-02   -0.32712E-03110730   0.915E-01    0.438E-01
DAV:  25    -0.732383899788E+03   -0.26073E-02   -0.52901E-03105300   0.132E+00    0.308E-01
DAV:  26    -0.732385619842E+03   -0.17201E-02   -0.47344E-03 97200   0.881E-01    0.245E-01
DAV:  27    -0.732386766803E+03   -0.11470E-02   -0.22349E-03 78675   0.562E-01    0.241E-01
DAV:  28    -0.732386360519E+03    0.40628E-03   -0.45699E-04 54825   0.346E-01    0.249E-01
DAV:  29    -0.732389719566E+03   -0.33590E-02   -0.94937E-03117915   0.151E+00    0.235E-01
DAV:  30    -0.732393255951E+03   -0.35364E-02   -0.16049E-02134160   0.208E+00    0.196E-01
DAV:  31    -0.732394714747E+03   -0.14588E-02   -0.31766E-03107280   0.769E-01    0.149E-01
DAV:  32    -0.732395599263E+03   -0.88452E-03   -0.10511E-03 76275   0.630E-01    0.125E-01
DAV:  33    -0.732396359114E+03   -0.75985E-03   -0.10290E-03 75960   0.651E-01    0.829E-02
DAV:  34    -0.732397029362E+03   -0.67025E-03   -0.24312E-03 96060   0.419E-01    0.673E-02
DAV:  35    -0.732397451796E+03   -0.42243E-03   -0.33432E-04 54045   0.378E-01    0.600E-02
DAV:  36    -0.732397907938E+03   -0.45614E-03   -0.46404E-04 60555   0.485E-01    0.610E-02
DAV:  37    -0.732398320044E+03   -0.41211E-03   -0.40709E-04 60900   0.493E-01    0.559E-02
DAV:  38    -0.732398692130E+03   -0.37209E-03   -0.63178E-04 65550   0.448E-01    0.482E-02
DAV:  39    -0.732399069992E+03   -0.37786E-03   -0.86708E-04 68340   0.511E-01    0.450E-02
DAV:  40    -0.732399475198E+03   -0.40521E-03   -0.18662E-03 78750   0.853E-01    0.535E-02
DAV:  41    -0.732399770003E+03   -0.29480E-03   -0.76447E-04 76860   0.611E-01    0.458E-02
DAV:  42    -0.732399932901E+03   -0.16290E-03   -0.12315E-03 74070   0.640E-01    0.382E-02
DAV:  43    -0.732400408038E+03   -0.47514E-03   -0.37559E-03 75795   0.298E-01    0.334E-02
DAV:  44    -0.732400493781E+03   -0.85743E-04   -0.48049E-04 51570   0.170E-01    0.312E-02
DAV:  45    -0.732400499935E+03   -0.61542E-05   -0.10244E-04 41835   0.813E-02
   1 F= -.73240050E+03 E0= -.73234818E+03  d E =-.104635E+00  mag=    16.4932
```

### The Fermi surface

Counting the electrons on the fine mesh at 300 K puts the Fermi level −6 meV from VASP's. The sheets are:

| Band | Share of the zone filled | States per eV and cell | Speed (10⁶ m/s) | Width (eV) |
| --- | --- | --- | --- | --- |
| 343↑ | 0.213 | 2.22 | 0.090 | 0.31 |
| 322↓ | 0.998 | 0.0773 | 0.031 | 0.24 |
| 323↓ | 0.988 | 0.454 | 0.038 | 0.23 |
| 324↓ | 0.958 | 1.49 | 0.032 | 0.27 |
| 325↓ | 0.858 | 4.36 | 0.029 | 0.17 |
| 326↓ | 0.669 | 7.13 | 0.044 | 0.19 |
| 327↓ | 0.193 | 4.22 | 0.058 | 0.15 |
| 328↓ | 0.125 | 3.12 | 0.046 | 0.19 |

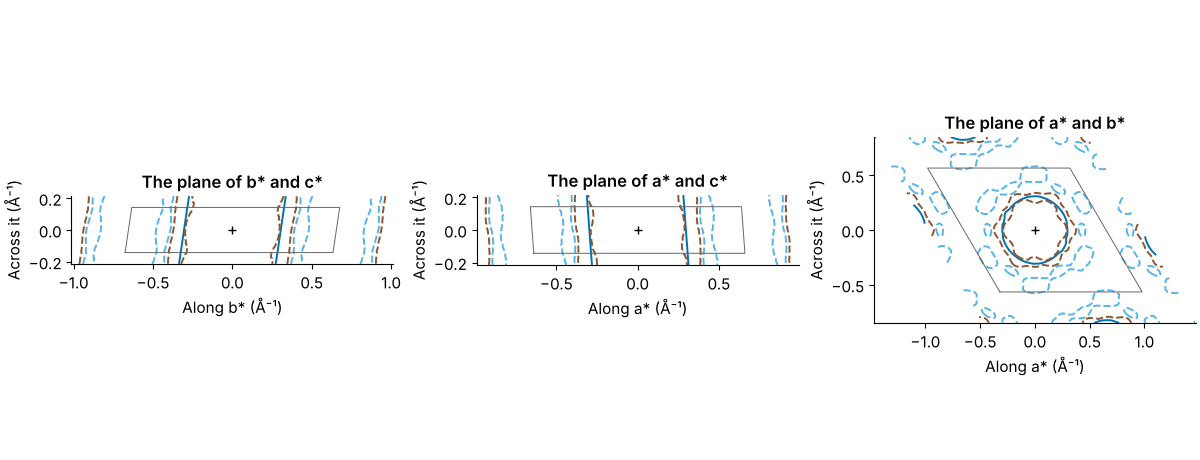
The Fermi surface of Co12PbO19 (S1), cut by three planes through Γ, which the cross marks. The grey outline is one cell of the reciprocal lattice, whose a*, b* and c* lie along the Cartesian directions (−0.86, 0.50, 0.07), (0.86, 0.49, −0.15) and (0.00, 0.00, −1.00). Colours tell the bands apart. Dashed lines are those of spin ↓, the minority.

### Conduction

With one time τ between collisions, σ/τ = e² ∑ vv (−∂f/∂E) over a unit volume. At 300 K, in 10¹⁹ S/(m s), it is:

```
    0.781     0.000     0.000
    0.000     0.781     0.000
    0.000     0.000     0.026
```

Each principal value gives a plasma energy ħ√(σ/τε₀). With one free path λ instead, σ/λ is the same sum with each term over its speed. In 10¹⁴ S/m² it is:

```
    1.145     0.000     0.000
    0.000     1.145     0.000
    0.000     0.000     0.107
```

8 bands cross the Fermi level, with 0.36 states per eV and atom and a root mean square speed of 0.050×10⁶ m/s. The unscreened plasma energies along the principal axes are 0.11, 0.62 and 0.62 eV. The product of the resistivity and the free path is 130×10⁻¹⁶ Ω m², the inverse of the mean σ/λ, which is for grains side by side.

| T (K) | Fermi level (meV) | States per eV and atom | σ/τ (S/(m s)) | σ/τ on the coarser mesh | S (μV/K) | S on the coarser mesh |
| --- | --- | --- | --- | --- | --- | --- |
| 300 | −6 | 0.362 | 5.29×10¹⁸ | 4.33×10¹⁸ | −8.6 | −11.4 |
| 600 | +7 | 0.318 | 5.65×10¹⁸ | 4.72×10¹⁸ | +20.8 | +17.8 |
| 900 | +27 | 0.298 | 5.36×10¹⁸ | 4.52×10¹⁸ | +56.1 | +55.5 |

### Limits

No band at the Fermi level is wider than 0.31 eV and its electrons are slow, so their repulsion or a distortion may localise them. The crystal conducts over twenty times worse along (0.00, 0.00, 1.00) than across it, so band transport hardly applies that way. Two bands touch within 0.1 eV of the Fermi level. The Fourier series rounds that crossing, which tends to make the density of states too high and the speeds too low. Spin–orbit coupling, which is strong on Pb, may split bands and reshape the sheets. The open shells' filling and moments are those in which this run settled, from one start. A lower state could change these values by far more than their error bars. A mesh twice as coarse, on the same density, changes the mean σ/τ by 18%, and a Fourier series smooths the places where bands cross. Spin–orbit coupling is left out. The time between collisions wasn't calculated, since that needs the coupling to phonons, so no resistivity is predicted. One time for all carriers often gives a metal's Seebeck coefficient the wrong sign.
